# The orderings of Na2Li2TiSiF12 on framework F1

The nominal charges in Na2Li2TiSiF12 are Na +1, Li +1, Ti +4, Si +4 and F -1. This lists ways in which its elements can be arranged on one framework, each relaxed, atoms and cell together. These energies come from a learned interatomic potential, not from DFT, and are for static structures at zero pressure.

Framework F1 was taken from state S1. In its cell of 36 atoms, Li and Na share sites and Si and Ti share sites, which gives 420 arrangements. With the shared sites taken as alike it has space group P21212, and 8 symmetry operations map the cell on itself. Symmetry leaves 114 distinct ones, and all were relaxed.

The mean cell, in Å and degrees: a 4.811, b 4.951, c 17.443, α 90.0, β 90.0, γ 89.9
Its other atoms, in fractional coordinates:
F 0.809 0.835 0.799
F 0.696 0.343 0.202
F 0.191 0.164 0.799
F 0.239 0.734 0.875
F 0.809 0.833 0.944
F 0.701 0.341 0.056
F 0.190 0.167 0.944
F 0.304 0.657 0.202
F 0.736 0.773 0.620
F 0.768 0.269 0.379
F 0.299 0.659 0.056
F 0.271 0.226 0.124
F 0.808 0.841 0.303
F 0.694 0.338 0.700
F 0.193 0.161 0.303
F 0.233 0.732 0.378
F 0.806 0.837 0.446
F 0.698 0.333 0.552
F 0.194 0.164 0.446
F 0.305 0.663 0.699
F 0.729 0.774 0.124
F 0.760 0.265 0.876
F 0.302 0.667 0.552
F 0.264 0.227 0.620
The shared sites:
1 0.500 0.000 0.012
2 0.000 0.500 0.487
3 0.500 0.000 0.511
4 0.000 0.500 0.988
5 0.498 0.498 0.309
6 0.000 0.000 0.692
7 0.501 0.500 0.806
8 0.000 0.000 0.195
9 0.500 0.500 0.627
10 0.000 0.000 0.373
11 0.500 0.500 0.130
12 0.000 0.000 0.870

Each line gives the elements on the shared sites in that order, the space group before relaxing if it isn't P1, the number of arrangements that symmetry makes the same as this one, the relaxed volume in Å³/atom, and the energy in meV per atom above the lowest state of Na2Li2TiSiF12 that the search found. These are the 100 lowest of the 114, in no order.

Na Li Li Li Li Na Na Na Si Ti Ti Si, P2, ×4, 11.51, +6.7
Na Li Li Li Na Na Li Na Si Ti Ti Si, P2, ×4, 11.54, +10.6
Li Li Na Li Na Na Li Na Si Si Ti Ti, P2, ×4, 11.51, +6.7
Na Na Li Li Li Na Li Na Si Ti Ti Si, P2, ×4, 11.58, +14.9
Li Na Na Li Li Na Li Na Si Si Ti Ti, P2, ×4, 11.50, +20.9
Na Li Na Na Li Na Li Li Si Ti Ti Si, P2, ×4, 11.54, +24.3
Na Na Li Li Na Li Li Na Si Ti Si Ti, P2, ×4, 11.56, +12.5
Li Na Na Li Li Li Na Na Si Ti Ti Si, P2, ×4, 11.49, +20.9
Li Na Na Li Li Na Li Na Si Ti Si Ti, P2, ×4, 11.47, +16.9
Li Na Na Li Na Li Li Na Si Ti Ti Si, P2, ×4, 11.51, +21.3
Na Na Li Na Li Li Li Na Ti Ti Si Si, P2, ×4, 11.53, +24.5
Li Na Li Na Na Na Li Li Si Ti Si Ti, P2, ×4, 11.57, +16.8
Li Li Na Li Na Na Li Na Si Ti Si Ti, P2, ×4, 11.52, +6.6
Na Na Li Na Li Na Li Li Si Ti Ti Si, P2, ×4, 11.52, +24.2
Na Li Na Li Na Li Li Na Si Ti Si Ti, P2, ×4, 11.59, +13.5
Li Li Li Li Na Na Na Na Si Si Ti Ti, P21212, ×2, 11.46, 0.0
Li Na Li Na Li Na Li Na Ti Ti Si Si, P2, ×4, 11.63, +16.3
Na Li Na Li Li Na Li Na Si Ti Ti Si, P2, ×4, 11.60, +16.0
Li Li Li Na Na Na Li Na Ti Ti Si Si, P2, ×4, 11.55, +10.7
Li Na Li Li Na Na Li Na Si Si Ti Ti, P2, ×4, 11.51, +6.5
Li Na Na Li Na Na Li Li Ti Ti Si Si, P21212, ×2, 11.49, +26.5
Na Na Na Li Li Li Li Na Si Ti Si Ti, P2, ×4, 11.53, +24.8
Li Na Li Li Na Na Li Na Si Ti Si Ti, P2, ×4, 11.51, +6.3
Li Na Na Na Li Na Li Li Si Ti Si Ti, P2, ×4, 11.50, +24.6
Li Li Li Li Na Na Na Na Si Ti Si Ti, P2, ×2, 11.46, +0.5
Li Na Li Na Li Na Li Na Ti Si Ti Si, P2, ×2, 11.62, +21.4
Na Na Li Li Na Na Li Li Ti Si Ti Si, P2, ×4, 11.55, +15.8
Na Na Na Li Li Li Li Na Si Ti Ti Si, P2, ×4, 11.57, +27.2
Na Li Na Li Li Na Li Na Si Ti Si Ti, P2, ×2, 11.58, +11.5
Na Li Na Li Na Li Li Na Si Ti Ti Si, P2, ×4, 11.65, +16.6
Li Na Li Na Na Li Li Na Ti Ti Si Si, P2, ×4, 11.60, +13.5
Li Li Li Li Na Na Na Na Si Ti Ti Si, P21212, ×2, 11.46, +0.8
Li Na Na Na Li Na Li Li Si Ti Ti Si, P2, ×4, 11.54, +24.9
Na Na Li Li Na Na Li Li Ti Ti Si Si, P2, ×4, 11.58, +20.2
Li Na Li Li Li Na Na Na Si Ti Ti Si, P2, ×4, 11.52, +6.6
Li Li Na Na Na Na Li Li Si Ti Ti Si, P2, ×4, 11.57, +15.2
Li Na Li Li Na Na Li Na Si Ti Ti Si, P2, ×4, 11.55, +10.7
Li Na Na Li Na Li Li Na Si Si Ti Ti, P2, ×4, 11.45, +17.7
Li Li Na Na Na Li Li Na Ti Ti Si Si, P2, ×4, 11.58, +12.4
Na Na Li Li Na Li Li Na Si Ti Ti Si, P21212, ×2, 11.61, +15.2
Na Na Li Li Li Na Li Na Si Ti Si Ti, P2, ×4, 11.55, +10.4
Na Li Li Li Na Na Li Na Si Ti Si Ti, P2, ×4, 11.53, +6.3
Li Na Na Na Li Li Li Na Ti Ti Si Si, P2, ×4, 11.53, +24.7
Li Li Na Li Na Na Li Na Si Ti Ti Si, P2, ×4, 11.59, +11.4
Li Li Na Li Na Li Na Na Si Ti Si Ti, P2, ×4, 11.57, +11.6
Na Li Li Li Na Na Li Na Si Si Ti Ti, P2, ×4, 11.54, +6.1
Li Na Li Na Na Na Li Li Si Ti Ti Si, P2, ×4, 11.61, +16.3
Na Li Na Li Na Na Li Li Ti Ti Si Si, P2, ×4, 11.61, +21.4
Li Li Na Li Li Na Na Na Si Ti Ti Si, P2, ×4, 11.53, +6.8
Li Na Na Li Na Li Li Na Si Ti Si Ti, P2, ×4, 11.46, +18.5
Li Na Na Li Li Na Li Na Si Ti Ti Si, P2, ×4, 11.49, +21.4
Na Na Li Li Li Na Li Na Si Si Ti Ti, P2, ×4, 11.58, +15.2
Li Na Na Li Li Li Na Na Si Ti Si Ti, P2, ×4, 11.49, +21.6
Li Na Li Na Na Li Li Na Si Ti Si Ti, P2, ×4, 11.58, +13.6
Li Na Li Na Li Na Li Na Si Ti Ti Si, P2, ×4, 11.60, +16.0
Na Li Na Li Li Na Li Na Ti Ti Si Si, P2, ×4, 11.60, +16.4
Li Na Li Li Na Na Li Na Ti Si Si Ti, P2, ×4, 11.53, +7.1
Li Li Li Na Na Na Li Na Si Ti Ti Si, P2, ×4, 11.59, +11.4
Li Na Na Li Li Na Na Li Si Ti Ti Si, P2, ×4, 11.43, +14.2
Li Na Na Li Na Na Li Li Si Ti Ti Si, P2, ×4, 11.49, +21.7
Na Li Li Na Na Na Li Li Ti Ti Si Si, P21212, ×2, 11.52, +25.0
Na Na Li Li Na Na Li Li Si Si Ti Ti, P2, ×4, 11.54, +11.1
Na Na Li Li Na Na Li Li Si Ti Si Ti, P2, ×4, 11.56, +15.7
Na Li Na Li Li Na Li Na Ti Si Ti Si, P2, ×2, 11.61, +21.4
Na Li Na Li Na Na Li Li Si Si Ti Ti, P2, ×4, 11.57, +12.2
Li Na Na Na Li Li Li Na Si Ti Si Ti, P2, ×4, 11.56, +24.7
Na Li Li Li Na Na Li Na Ti Ti Si Si, P2, ×4, 11.53, +10.7
Na Na Li Li Li Na Li Na Ti Ti Si Si, P2, ×4, 11.57, +15.3
Li Li Na Na Li Na Li Na Si Ti Ti Si, P2, ×4, 11.58, +14.9
Na Na Na Li Li Na Li Li Si Si Ti Ti, P2, ×4, 11.57, +24.3
Li Li Na Na Na Li Li Na Si Ti Si Ti, P2, ×4, 11.57, +12.5
Li Na Na Li Na Li Li Na Ti Si Ti Si, P2, ×4, 11.46, +18.6
Li Na Na Li Li Li Na Na Ti Ti Si Si, P21212, ×2, 11.45, +17.1
Na Na Li Li Li Na Li Na Ti Si Ti Si, P2, ×4, 11.58, +20.4
Na Na Na Li Li Na Li Li Si Ti Si Ti, P2, ×4, 11.55, +25.1
Na Na Li Li Na Li Li Na Ti Si Si Ti, P21212, ×2, 11.53, +8.3
Li Na Na Li Na Li Li Na Ti Ti Si Si, P2, ×4, 11.46, +18.2
Na Li Na Li Na Na Li Li Si Ti Si Ti, P2, ×4, 11.59, +16.8
Na Li Li Li Na Na Li Na Ti Si Ti Si, P2, ×4, 11.53, +11.1
Li Li Na Na Na Li Li Na Si Ti Ti Si, P21212, ×2, 11.62, +15.3
Na Na Li Li Na Li Li Na Ti Ti Si Si, P2, ×4, 11.57, +12.4
Li Na Na Li Li Na Li Na Ti Si Ti Si, P2, ×4, 11.52, +26.6
Li Li Na Li Na Na Li Na Ti Si Ti Si, P2, ×4, 11.54, +11.7
Na Li Na Li Li Na Na Li Si Ti Ti Si, P2, ×4, 11.55, +9.3
Li Li Na Li Na Na Li Na Ti Ti Si Si, P2, ×4, 11.57, +10.9
Na Li Na Li Na Na Li Li Si Ti Ti Si, P2, ×4, 11.61, +16.3
Na Na Na Li Li Na Li Li Si Ti Ti Si, P2, ×4, 11.52, +24.7
Li Na Na Li Li Na Li Na Ti Ti Si Si, P2, ×4, 11.49, +21.7
Na Li Li Na Li Na Li Na Si Ti Ti Si, P2, ×4, 11.51, +21.0
Na Na Na Li Li Li Li Na Ti Ti Si Si, P2, ×4, 11.50, +24.8
Li Na Na Li Na Na Li Li Si Ti Si Ti, P2, ×4, 11.48, +22.2
Li Na Li Li Na Na Li Na Ti Si Ti Si, P2, ×4, 11.54, +11.7
Li Li Li Na Na Na Li Na Si Ti Si Ti, P2, ×4, 11.52, +6.5
Li Na Li Na Li Na Li Na Si Ti Si Ti, P2, ×2, 11.58, +11.5
Na Li Na Li Na Li Li Na Ti Ti Si Si, P2, ×4, 11.60, +13.5
Li Na Li Li Li Na Na Na Ti Ti Si Si, P2, ×4, 11.56, +6.6
Na Na Li Li Na Na Li Li Si Ti Ti Si, P2, ×4, 11.57, +15.2
Li Na Na Li Na Na Li Li Si Si Ti Ti, P21212, ×2, 11.45, +17.1
Na Na Li Li Li Na Na Li Si Ti Ti Si, P21212, ×2, 11.53, +8.3
Li Na Li Li Na Na Li Na Ti Ti Si Si, P2, ×4, 11.57, +10.8

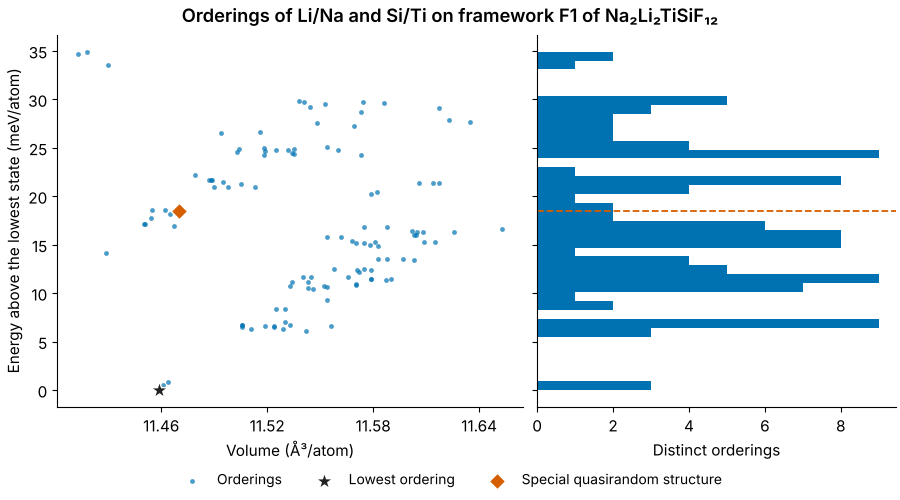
The 114 distinct orderings of Li/Na and Si/Ti in the 36-atom cell of framework F1 lie from 0.0 to +34.9 meV/atom once relaxed. The special quasirandom structure lies at +18.5. The mean over all arrangements is +17.2.
